# Adsorption of small molecules: Na4Tl2Zn12Ag3Hg3Au36, polymorph F1

The nominal charges in Na4Tl2Zn12Ag3Hg3Au36 are Na +1, Tl +1, Zn +2, Ag +1, Hg +1 and Au -1.

## Set-up

The slabs are cut from F1-1, the ordering of polymorph F1 that stands for the most weight at 300 K, 83%. Its indices are those of the surface energies.

The adsorption energy is E = E_both − E_slab − E_molecule, which is negative where the molecule binds. It bears on how the crystal takes to air, and on its use as a sensor or a catalyst.

The face is (001), on its best cut. It is the upper side of the (001) slab, whose other side differs and isn't searched. It is in a slab of 60 atoms whose surface cell is 9.66 by 10.59 Å at 80.0°, with one molecule in it. The sites are searched in PET-MAD, an open machine-learned potential trained on r²SCAN, with the D3 dispersion correction added. In each try the molecule is turned at random, lowered at a random place until it touches, and relaxed together with 22 of the slab's atoms. Those over 4 Å under the top are held. Water is also started split, as OH and H. A molecule counts as split if its own bonds have changed. After each try the molecule is taken away and the face relaxed again. If that lies over 0.05 eV under the clean face, the molecule has also set off a change of the face, and E_slab is the changed face's energy. A try doesn't count if it gains over 6 eV, if it only swaps an H with the slab, or if the molecule or a piece of it ends over 4.5 Å from the slab.

## The search

PET-MAD returned −185.4024 eV for the clean slab, and the following for the molecules alone.

| Molecule | Energy (eV) | Bonds (Å) |
| --- | --- | --- |
| H₂O | −15.3019 | O–H 0.96, O–H 0.96 |
| CO₂ | −24.7570 | C–O 1.16, C–O 1.16 |
| CO | −16.0395 | O–C 1.13 |
| NH₃ | −20.7768 | N–H 1.01, N–H 1.01, N–H 1.01 |

### H₂O

The contacts are the shortest distance from each of the molecule's elements to the slab, and name the molecule's atom first. The height is its mean above the face's outermost atom.

| Started | Ended | Energy (eV) | E_slab (eV) | Adsorption energy (eV) | Its bonds (Å) | Closest contacts (Å) | Height (Å) | Face's largest move (Å) | Counts |
| --- | --- | --- | --- | --- | --- | --- | --- | --- | --- |
| whole | whole | −201.5541 | −185.4024 | −0.850 | O–H 0.96, O–H 0.99 | O–Na 2.49, H–Au 2.56 | 1.18 | 0.26 | yes |
| whole | whole | −201.5495 | −185.4024 | −0.845 | O–H 0.96, O–H 0.98 | O–Na 2.48, H–Au 2.64 | 0.77 | 0.67 | yes |
| whole | whole | −201.5471 | −185.4024 | −0.843 | O–H 0.97, O–H 0.97 | O–Na 2.29, H–Au 2.60 | 0.84 | 0.48 | yes |
| whole | whole | −201.5455 | −185.4024 | −0.841 | O–H 0.97, O–H 0.97 | O–Na 2.30, H–Au 2.58 | 0.89 | 0.37 | yes |
| whole | whole | −201.5232 | −185.4024 | −0.819 | O–H 0.96, O–H 0.98 | O–Na 2.30, H–Au 2.51 | 0.93 | 0.30 | yes |
| split | whole | −201.5212 | −185.4024 | −0.817 | O–H 0.96, O–H 0.98 | O–Na 2.29, H–Au 2.55 | 0.93 | 0.32 | yes |
| whole | whole | −201.5148 | −185.4024 | −0.810 | O–H 0.96, O–H 0.98 | O–Na 2.29, H–Au 2.50 | 0.96 | 0.30 | yes |
| whole | whole | −201.5093 | −185.4024 | −0.805 | O–H 0.96, O–H 0.98 | O–Na 2.27, H–Au 2.49 | 1.19 | 1.87 | yes |
| whole | whole | −201.4895 | −185.4024 | −0.785 | O–H 0.97, O–H 0.97 | O–Na 2.30, H–Na 2.63 | 1.02 | 0.15 | yes |
| whole | whole | −201.3849 | −185.4024 | −0.681 | O–H 0.96, O–H 0.97 | O–Na 2.29, H–Na 2.58 | 1.53 | 1.21 | yes |
| whole | whole | −201.3369 | −185.4024 | −0.633 | O–H 0.96, O–H 0.98 | O–Na 2.31, H–Au 2.49 | 2.32 | 0.26 | yes |
| split | split | −201.1649 | −185.4024 | −0.461 | O–H 0.96 | H–Au 1.67, O–Na 2.19 | −0.32 | 2.01 | yes |
| whole | whole | −201.1597 | −185.4024 | −0.455 | O–H 0.97, O–H 0.98 | O–Zn 2.22, H–Zn 2.44 | 0.83 | 0.18 | yes |
| whole | whole | −201.1568 | −185.4024 | −0.452 | O–H 0.97, O–H 0.97 | O–Zn 2.20, H–Zn 2.53 | 1.54 | 0.14 | yes |
| whole | whole | −201.1568 | −185.4024 | −0.452 | O–H 0.97, O–H 0.97 | O–Zn 2.20, H–Zn 2.52 | 1.55 | 0.18 | yes |
| split | split | −201.0055 | −185.4024 | −0.301 | O–H 0.96 | H–Au 1.64, O–Zn 1.92 | 1.05 | 0.93 | yes |
| split | split | −200.9894 | −185.4024 | −0.285 | O–H 0.96 | H–Au 1.63, O–Zn 1.87 | 0.92 | 1.19 | yes |
| split | split | −200.9102 | −185.4024 | −0.206 | O–H 0.96 | H–Au 1.63, O–Zn 1.93 | 0.86 | 0.75 | yes |
| whole | whole | −200.8954 | −185.4024 | −0.191 | O–H 0.96, O–H 0.96 | O–Au 2.72, H–Au 2.90 | 2.70 | 0.12 | yes |
| split | split | −200.8866 | −185.4024 | −0.182 | O–H 0.96 | H–Au 1.73, O–Zn 1.92 | 0.41 | 0.87 | yes |
| split | split | −200.8406 | −185.4024 | −0.136 | O–H 0.97 | H–Zn 1.58, O–Na 2.17 | −0.28 | 0.92 | yes, though still falling |
| split | split | −200.8399 | −185.4024 | −0.136 | O–H 0.96 | H–Au 1.66, O–Zn 1.92 | 0.43 | 0.70 | yes |
| split | split | −200.7723 | −185.4024 | −0.068 | O–H 0.96 | H–Au 1.72, O–Zn 1.91 | 0.05 | 1.42 | yes |
| split | split | −200.7500 | −185.4024 | −0.046 | O–H 0.96 | H–Au 1.82, O–Au 2.12 | 1.01 | 0.27 | yes |
| split | split | −200.7285 | −185.4024 | −0.024 | O–H 0.97 | H–Au 1.66, O–Zn 1.91 | −0.03 | 0.54 | yes |
| split | split | −200.6742 | −185.4024 | 0.030 | O–H 0.96 | H–Au 1.75, O–Au 2.14 | 0.68 | 1.34 | yes |
| split | split | −200.6712 | −185.4024 | 0.033 | O–H 0.96 | H–Au 1.73, O–Na 2.13 | 1.39 | 0.36 | yes |
| split | split | −200.4946 | −185.4024 | 0.210 | O–H 0.96 | H–Au 1.80, O–Na 2.12 | 0.06 | 0.46 | yes |

### CO₂

| Started | Ended | Energy (eV) | E_slab (eV) | Adsorption energy (eV) | Its bonds (Å) | Closest contacts (Å) | Height (Å) | Face's largest move (Å) | Counts |
| --- | --- | --- | --- | --- | --- | --- | --- | --- | --- |
| whole | whole | −210.7436 | −185.4024 | −0.584 | C–O 1.15, C–O 1.17 | O–Na 2.36, C–Na 3.30 | 2.06 | 0.80 | yes |
| whole | whole | −210.7349 | −185.4024 | −0.575 | C–O 1.15, C–O 1.17 | O–Na 2.36, C–Na 3.27 | 2.12 | 0.96 | yes |
| whole | whole | −210.7213 | −185.4024 | −0.562 | C–O 1.15, C–O 1.17 | O–Na 2.35, C–Na 3.33 | 2.53 | 0.77 | yes |
| whole | whole | −210.7183 | −185.4024 | −0.559 | C–O 1.15, C–O 1.17 | O–Na 2.37, C–Na 3.46 | 1.83 | 1.10 | yes |
| whole | whole | −210.7086 | −185.4024 | −0.549 | C–O 1.15, C–O 1.17 | O–Na 2.39, C–Na 3.45 | 1.84 | 0.45 | yes |
| whole | whole | −210.6995 | −185.4024 | −0.540 | C–O 1.15, C–O 1.17 | O–Na 2.39, C–Au 3.28 | 2.64 | 1.03 | yes |
| whole | whole | −210.6941 | −185.4024 | −0.535 | C–O 1.15, C–O 1.17 | O–Na 2.38, C–Na 3.27 | 1.53 | 0.10 | yes |
| whole | whole | −210.6929 | −185.4024 | −0.533 | C–O 1.15, C–O 1.17 | O–Na 2.37, C–Na 3.45 | 1.53 | 0.17 | yes |
| whole | whole | −210.6559 | −185.4024 | −0.496 | C–O 1.15, C–O 1.17 | O–Na 2.37, C–Na 3.33 | 2.31 | 0.18 | yes |
| whole | whole | −210.6377 | −185.4024 | −0.478 | C–O 1.15, C–O 1.17 | O–Na 2.44, C–Na 3.31 | 2.40 | 0.17 | yes |
| whole | whole | −210.6334 | −185.4024 | −0.474 | C–O 1.15, C–O 1.17 | O–Na 2.41, C–Na 3.27 | 2.89 | 0.22 | yes |
| whole | whole | −210.5070 | −185.4024 | −0.348 | C–O 1.16, C–O 1.16 | C–Au 3.20, O–Au 3.36 | 2.52 | 0.24 | yes |
| whole | whole | −210.5006 | −185.4024 | −0.341 | C–O 1.16, C–O 1.16 | C–Au 3.24, O–Au 3.28 | 2.45 | 0.06 | yes |
| whole | whole | −210.4002 | −185.4024 | −0.241 | C–O 1.16, C–O 1.16 | O–Au 3.41, C–Au 3.65 | 2.89 | 0.10 | yes |

### CO

| Started | Ended | Energy (eV) | E_slab (eV) | Adsorption energy (eV) | Its bonds (Å) | Closest contacts (Å) | Height (Å) | Face's largest move (Å) | Counts |
| --- | --- | --- | --- | --- | --- | --- | --- | --- | --- |
| whole | whole | −202.1824 | −185.4024 | −0.741 | O–C 1.14 | C–Au 1.96, O–Au 3.10 | 2.49 | 0.65 | yes |
| whole | whole | −202.1802 | −185.4024 | −0.738 | O–C 1.14 | C–Au 1.96, O–Au 3.10 | 2.47 | 0.62 | yes |
| whole | whole | −202.1798 | −185.4024 | −0.738 | O–C 1.14 | C–Au 1.96, O–Au 3.10 | 2.47 | 0.65 | yes |
| whole | whole | −202.1651 | −185.4024 | −0.723 | O–C 1.15 | C–Au 1.95, O–Au 3.08 | 1.83 | 1.81 | yes, though still falling |
| whole | whole | −202.1146 | −185.4024 | −0.673 | O–C 1.14 | C–Au 1.98, O–Au 3.11 | 2.00 | 0.16 | yes |
| whole | whole | −202.1118 | −185.4024 | −0.670 | O–C 1.14 | C–Au 1.98, O–Au 3.12 | 2.02 | 0.16 | yes |
| whole | whole | −201.8570 | −185.4024 | −0.415 | O–C 1.14 | C–Zn 2.03, O–Zn 3.17 | 0.97 | 0.14 | yes |
| whole | whole | −201.8235 | −185.4024 | −0.382 | O–C 1.16 | C–Zn 2.07, O–Au 2.99 | 1.60 | 0.31 | yes |
| whole | whole | −201.8067 | −185.4024 | −0.365 | O–C 1.13 | C–Na 2.55, O–Na 3.68 | 1.94 | 0.85 | yes |
| whole | whole | −201.7743 | −185.4024 | −0.332 | O–C 1.13 | C–Na 2.58, O–Na 3.71 | 1.58 | 0.15 | yes |
| whole | whole | −201.7686 | −185.4024 | −0.327 | O–C 1.13 | C–Na 2.56, O–Na 3.67 | 2.06 | 0.20 | yes |
| whole | whole | −201.7537 | −185.4024 | −0.312 | O–C 1.13 | C–Na 2.59, O–Na 3.72 | 2.30 | 0.15 | yes |
| whole | whole | −201.7455 | −185.4024 | −0.304 | O–C 1.14 | O–Na 2.45, C–Au 2.79 | 1.65 | 0.12 | yes, though still falling |
| whole | whole | −201.5744 | −185.4024 | −0.133 | O–C 1.13 | C–Zn 3.29, O–Zn 3.54 | 2.20 | 0.07 | yes |

### NH₃

| Started | Ended | Energy (eV) | E_slab (eV) | Adsorption energy (eV) | Its bonds (Å) | Closest contacts (Å) | Height (Å) | Face's largest move (Å) | Counts |
| --- | --- | --- | --- | --- | --- | --- | --- | --- | --- |
| whole | whole | −207.0651 | −185.4024 | −0.886 | N–H 1.01, N–H 1.02, N–H 1.02 | N–Zn 2.10, H–Zn 2.57 | 0.84 | 0.15 | yes |
| whole | whole | −207.0189 | −185.4024 | −0.840 | N–H 1.01, N–H 1.02, N–H 1.02 | N–Na 2.39, H–Au 2.64 | 1.40 | 0.38 | yes |
| whole | whole | −207.0073 | −185.4024 | −0.828 | N–H 1.01, N–H 1.01, N–H 1.02 | N–Na 2.39, H–Au 2.74 | 1.67 | 1.70 | yes |
| whole | whole | −206.9729 | −185.4024 | −0.794 | N–H 1.01, N–H 1.02, N–H 1.02 | N–Na 2.42, H–Au 2.68 | 1.35 | 0.31 | yes |
| whole | whole | −206.9204 | −185.4024 | −0.741 | N–H 1.01, N–H 1.01, N–H 1.01 | N–Zn 2.11, H–Zn 2.61 | 1.49 | 0.41 | yes |
| whole | whole | −206.9121 | −185.4024 | −0.733 | N–H 1.01, N–H 1.01, N–H 1.02 | N–Zn 2.10, H–Zn 2.60 | 1.39 | 0.37 | yes |
| whole | whole | −206.8964 | −185.4024 | −0.717 | N–H 1.01, N–H 1.02, N–H 1.02 | N–Na 2.43, H–Na 2.86 | 1.27 | 0.18 | yes |
| whole | whole | −206.8887 | −185.4024 | −0.710 | N–H 1.01, N–H 1.01, N–H 1.02 | N–Na 2.41, H–Na 2.82 | 2.07 | 0.25 | yes |
| whole | whole | −206.8660 | −185.4024 | −0.687 | N–H 1.01, N–H 1.01, N–H 1.02 | N–Na 2.44, H–Na 2.78 | 2.51 | 0.33 | yes |
| whole | whole | −206.8612 | −185.4024 | −0.682 | N–H 1.01, N–H 1.01, N–H 1.01 | N–Na 2.41, H–Na 2.79 | 2.56 | 0.20 | yes |
| whole | whole | −206.8485 | −185.4024 | −0.669 | N–H 1.01, N–H 1.01, N–H 1.01 | N–Na 2.39, H–Na 2.91 | 2.14 | 0.57 | yes |
| whole | whole | −206.6352 | −185.4024 | −0.456 | N–H 1.01, N–H 1.01, N–H 1.01 | N–Au 2.41, H–Au 2.85 | 2.63 | 0.50 | yes |
| whole | whole | −206.5717 | −185.4024 | −0.393 | N–H 1.01, N–H 1.01, N–H 1.01 | N–Au 2.41, H–Au 2.85 | 2.53 | 0.17 | yes |
| whole | whole | −206.3213 | −185.4024 | −0.142 | N–H 1.01, N–H 1.01, N–H 1.02 | H–Au 2.49, N–Au 3.38 | 2.52 | 0.05 | yes |

For the most strongly bound try, NH₃, E = −207.0651 − (−185.4024) − (−20.7768) = −0.886 eV. The whole search took 7 minutes on a machine with 60 CPU cores.

## Result

| Molecule | PET-MAD (eV) | Closest contacts (Å) |
| --- | --- | --- |
| NH₃ | −0.89 | N–Zn 2.10, H–Zn 2.57 |
| H₂O | −0.85 | O–Na 2.49, H–Au 2.56 |
| CO | −0.74 | C–Au 1.96, O–Au 3.10 |
| CO₂ | −0.58 | O–Na 2.36, C–Na 3.30 |
| H₂O, split | −0.46 | H–Au 1.67, O–Na 2.19 |

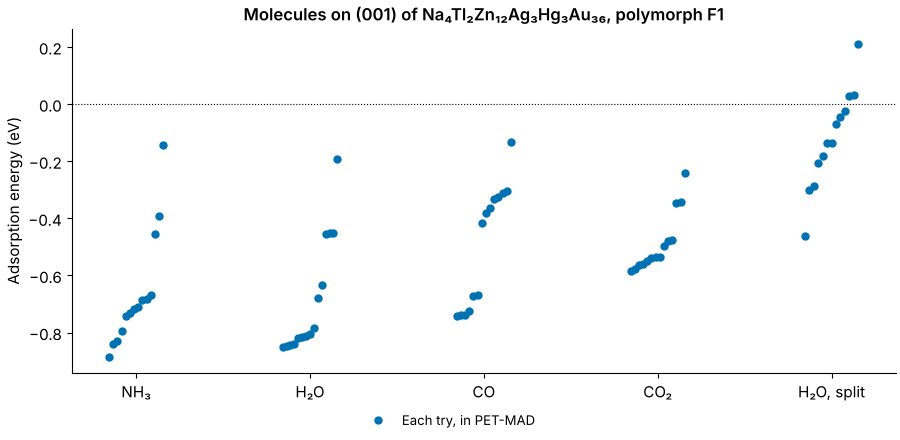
The adsorption energy at the end of each try that counts. Below zero the molecule is bound.

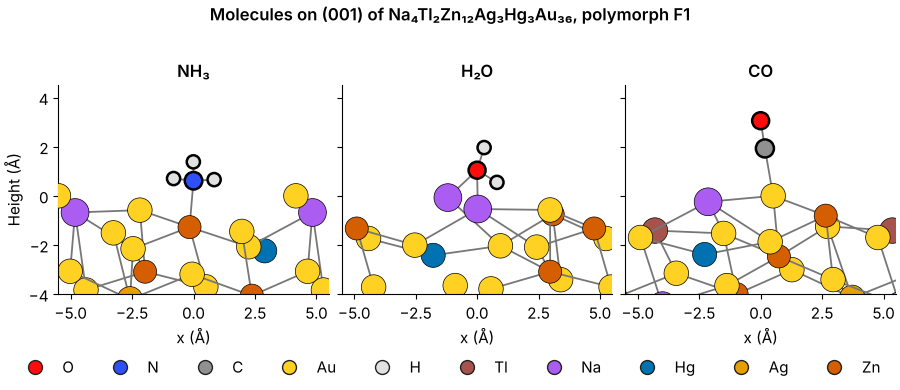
The geometries of the most strongly bound molecules in PET-MAD, seen along y, with a slice of the slab 7.2 Å deep. The molecule's atoms have heavy outlines and are drawn in front, and heights are from the face's outermost atom, which can lie outside the slice.

## Limits

These are static energies at 0 K for one molecule in each cell, with no zero-point energy or entropy. No barrier to splitting was calculated, and a search from random starts can miss the lowest site. Molecules with a spin, such as O₂, were left out, as PET-MAD has none. CO₂ was only started straight, and its lowest try stayed nearly so. Bent and bonded to the face, it might bind far more strongly. Under H₂O, split, an atom of the face moves 2.0 Å. Spin–orbit coupling is left out, though it is strong in Au, Hg and Tl. No try has a value in DFT, so these have no error bar.

## Warnings and later runs

These are from the report's output for this calculation, and apply here too.

PET-MAD usually overbinds CO₂. On other faces, DFT bound it more weakly in 95% of 257 checks, by a median of 0.15 eV, or 28%.
